# Thermal expansion and heat capacity: BaTi4Ge8, polymorph S1

BaTi4Ge8 is treated as an alloy, with no charges.

The phonons here are calculated in the learned interatomic potential that was used for the structure search.

A harmonic crystal doesn't expand. A real one does because its frequencies change with strain, so that straining it can lower the phonons' free energy at the cost of some elastic energy. Two routes are taken. The first expands to first order about the static structure, which gives every direction. The second finds the least of the free energy over several volumes, which also gives the bulk modulus against temperature, but it keeps the static shape of the cell at each volume. Neither includes the change of frequency that the phonons' own amplitudes bring.

## Polymorph S1

The structure (Amm2, 26 atoms) was taken from DFT and relaxed again in the learned potential, since phonons need a structure at rest in the forces that are used. Its volume went from 18.463 to 18.479 Å³ per atom, a change of 0.1%, and the furthest that an atom moved within the cell was 0.043 Å. The conventional cell is then a = 7.282, b = 3.691 and c = 35.754 Å, with α = 90.0°, β = 90.0° and γ = 90.0°.

The force constants come from moving each of the 26 atoms of the primitive cell by ±0.02 Å along three axes, in a supercell of 2054 atoms whose shortest repeat is 36.5 Å. On a mesh of 18×10×4 wave vectors, which avoids Γ, the frequencies reach 9.51 THz and average 5.29 THz. The lowest is 0.32 THz, so none is imaginary.

The mesh's modes are spread as follows, per atom of the crystal. Each mode is divided among the elements by their shares of its kinetic energy.

| Frequency (THz) | All | Ti | Ge | Ba |
| --- | --- | --- | --- | --- |
| 0.32 to 0.63 | 0.0019 | 0.0004 | 0.0012 | 0.0003 |
| 0.63 to 0.95 | 0.0053 | 0.0010 | 0.0033 | 0.0010 |
| 0.95 to 1.27 | 0.0120 | 0.0018 | 0.0071 | 0.0030 |
| 1.27 to 1.58 | 0.0243 | 0.0026 | 0.0131 | 0.0086 |
| 1.58 to 1.90 | 0.0714 | 0.0049 | 0.0361 | 0.0304 |
| 1.90 to 2.22 | 0.0920 | 0.0071 | 0.0485 | 0.0364 |
| 2.22 to 2.54 | 0.1078 | 0.0099 | 0.0580 | 0.0400 |
| 2.54 to 2.85 | 0.1327 | 0.0150 | 0.0863 | 0.0314 |
| 2.85 to 3.17 | 0.1368 | 0.0165 | 0.0930 | 0.0273 |
| 3.17 to 3.49 | 0.1440 | 0.0178 | 0.1029 | 0.0233 |
| 3.49 to 3.80 | 0.1173 | 0.0178 | 0.0915 | 0.0080 |
| 3.80 to 4.12 | 0.1344 | 0.0242 | 0.1053 | 0.0050 |
| 4.12 to 4.44 | 0.1655 | 0.0242 | 0.1351 | 0.0062 |
| 4.44 to 4.75 | 0.1577 | 0.0180 | 0.1355 | 0.0042 |
| 4.75 to 5.07 | 0.0891 | 0.0132 | 0.0742 | 0.0017 |
| 5.07 to 5.39 | 0.1301 | 0.0292 | 0.0991 | 0.0019 |
| 5.39 to 5.70 | 0.1347 | 0.0425 | 0.0915 | 0.0007 |
| 5.70 to 6.02 | 0.1662 | 0.0384 | 0.1271 | 0.0007 |
| 6.02 to 6.34 | 0.1196 | 0.0389 | 0.0803 | 0.0004 |
| 6.34 to 6.66 | 0.1419 | 0.0516 | 0.0901 | 0.0001 |
| 6.66 to 6.97 | 0.1068 | 0.0630 | 0.0437 | 0.0001 |
| 6.97 to 7.29 | 0.1725 | 0.1010 | 0.0715 | 0.0000 |
| 7.29 to 7.61 | 0.1505 | 0.0890 | 0.0615 | 0.0000 |
| 7.61 to 7.92 | 0.1427 | 0.0828 | 0.0600 | 0.0000 |
| 7.92 to 8.24 | 0.1214 | 0.0740 | 0.0473 | 0.0000 |
| 8.24 to 8.56 | 0.1239 | 0.0703 | 0.0536 | 0.0000 |
| 8.56 to 8.87 | 0.0590 | 0.0420 | 0.0169 | 0.0000 |
| 9.19 to 9.51 | 0.0385 | 0.0260 | 0.0124 | 0.0000 |

### Heat capacity and entropy

With x = hν/kT, a mode adds k·x²eˣ/(eˣ − 1)² to the heat capacity, k[x/(eˣ − 1) − ln(1 − e⁻ˣ)] to the entropy, and hν/2 + kT ln(1 − e⁻ˣ) to the free energy. These are averaged over the mesh, and given per atom. The mean square frequency is 32.20 THz², which corresponds to a Debye temperature of (h/k)·√(5⟨ν²⟩/3) = 352 K.

| T (K) | Free energy (meV) | Energy (meV) | Entropy (k) | Cv (k) | Cv (J/(g K)) |
| --- | --- | --- | --- | --- | --- |
| 0 | 32.80 | 32.80 | 0.0000 | 0.0000 | 0.0000 |
| 30 | 32.74 | 32.98 | 0.0942 | 0.2701 | 0.0321 |
| 40 | 32.61 | 33.31 | 0.2031 | 0.5038 | 0.0599 |
| 50 | 32.38 | 33.85 | 0.3427 | 0.7577 | 0.0900 |
| 75 | 31.20 | 36.15 | 0.7667 | 1.3560 | 0.1611 |
| 100 | 29.05 | 39.59 | 1.2227 | 1.8102 | 0.2151 |
| 125 | 25.94 | 43.85 | 1.6626 | 2.1241 | 0.2523 |
| 150 | 21.91 | 48.67 | 2.0700 | 2.3383 | 0.2778 |
| 200 | 11.41 | 59.35 | 2.7817 | 2.5924 | 0.3080 |
| 250 | −1.89 | 70.84 | 3.3761 | 2.7273 | 0.3240 |
| 300 | −17.55 | 82.78 | 3.8809 | 2.8058 | 0.3333 |
| 350 | −35.23 | 94.98 | 4.3173 | 2.8551 | 0.3392 |
| 400 | −54.68 | 107.36 | 4.7009 | 2.8880 | 0.3431 |
| 450 | −75.68 | 119.85 | 5.0424 | 2.9109 | 0.3458 |
| 500 | −98.08 | 132.43 | 5.3500 | 2.9274 | 0.3478 |
| 600 | −146.56 | 157.76 | 5.8859 | 2.9493 | 0.3504 |
| 700 | −199.29 | 183.24 | 6.3416 | 2.9626 | 0.3520 |
| 800 | −255.69 | 208.81 | 6.7378 | 2.9713 | 0.3530 |
| 900 | −315.29 | 234.44 | 7.0881 | 2.9773 | 0.3537 |
| 1000 | −377.74 | 260.11 | 7.4020 | 2.9816 | 0.3542 |

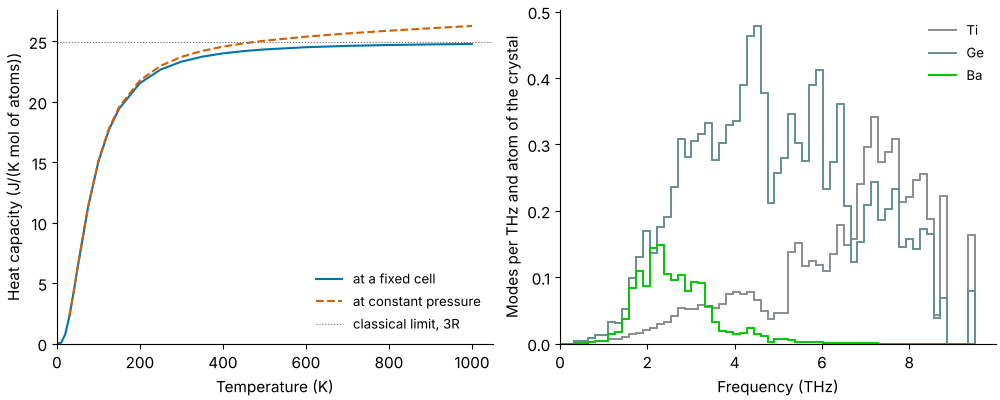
The lattice's heat capacity in S1 (left), and the density of the phonons from which it comes, divided among the elements by their shares of each mode's kinetic energy (right).

### Stiffness

The cell was strained by ±0.6% in each of the six Voigt directions, with shears as engineering strains, and its atoms were relaxed each time. x, y and z are the Cartesian axes in which the conventional cell's unit vectors are a = (1.000, 0.000, 0.000), b = (0.000, 1.000, 0.000), c = (0.000, 0.000, 1.000). Stresses are in GPa, and positive in tension.

| Strain | xx | yy | zz | yz | xz | xy | Energy (meV/atom) | Largest shift (Å) |
| --- | --- | --- | --- | --- | --- | --- | --- | --- |
| +xx | 0.870 | 0.389 | 0.271 | 0.000 | 0.000 | 0.000 | 0.303 | 0.006 |
| −xx | −0.902 | −0.410 | −0.278 | 0.000 | 0.000 | 0.000 | 0.310 | 0.006 |
| +yy | 0.389 | 1.059 | 0.279 | 0.000 | 0.000 | 0.000 | 0.369 | 0.008 |
| −yy | −0.410 | −1.095 | −0.291 | 0.000 | 0.000 | 0.000 | 0.377 | 0.008 |
| +zz | 0.268 | 0.276 | 0.786 | 0.000 | 0.000 | 0.000 | 0.275 | 0.016 |
| −zz | −0.284 | −0.294 | −0.837 | 0.000 | 0.000 | 0.000 | 0.285 | 0.015 |
| +yz | −0.003 | −0.003 | −0.010 | 0.239 | 0.000 | 0.000 | 0.083 | 0.025 |
| −yz | −0.003 | −0.003 | −0.010 | −0.239 | 0.000 | 0.000 | 0.083 | 0.025 |
| +xz | −0.002 | −0.001 | −0.004 | 0.000 | 0.255 | 0.000 | 0.088 | 0.015 |
| −xz | −0.002 | −0.001 | −0.004 | 0.000 | −0.255 | 0.000 | 0.088 | 0.015 |
| +xy | −0.008 | −0.008 | −0.002 | 0.000 | 0.000 | 0.540 | 0.187 | 0.003 |
| −xy | −0.008 | −0.008 | −0.002 | 0.000 | 0.000 | −0.540 | 0.187 | 0.003 |

Each column of the stiffness is the difference between two such stresses over 0.012. So C₁₁ = (0.870 − (−0.902))/0.012 = 147.6 GPa. Making the matrix symmetric and giving it the relaxed structure's symmetry changes no entry by more than 0.2 GPa.

| C (GPa) | xx | yy | zz | yz | xz | xy |
| --- | --- | --- | --- | --- | --- | --- |
| xx | 147.6 | 66.6 | 45.9 | 0.0 | 0.0 | 0.0 |
| yy | 66.6 | 179.5 | 47.5 | 0.0 | 0.0 | 0.0 |
| zz | 45.9 | 47.5 | 135.2 | 0.0 | 0.0 | 0.0 |
| yz | 0.0 | 0.0 | 0.0 | 39.9 | 0.0 | 0.0 |
| xz | 0.0 | 0.0 | 0.0 | 0.0 | 42.4 | 0.0 |
| xy | 0.0 | 0.0 | 0.0 | 0.0 | 0.0 | 90.0 |

Its least eigenvalue is 39.9 GPa, so it resists every strain. Its inverse is the compliance S, and one over the sum of S's upper left nine entries is the static bulk modulus under even pressure, 84.8 GPa.

### Grüneisen parameters

The force constants were calculated again in each of the twelve strained cells. A mode with eigenvector e and angular frequency ω then has γᵢ = −⟨e|∂D/∂εᵢ|e⟩/(2ω²) = −∂ln ω/∂εᵢ, where D is the dynamical matrix, and its volume parameter is the mean of γ along x, y and z. The optical modes at Γ are these. Each tensor is given the relaxed structure's symmetry, since a supercell can have less. Modes within 0.005 THz share their mean.

| Mode | THz | Mostly | γ xx | γ yy | γ zz | γ volume |
| --- | --- | --- | --- | --- | --- | --- |
| 4 | 1.22 | Ge 63% | 0.73 | −0.04 | 2.74 | 1.14 |
| 5 | 1.23 | Ge 58% | 2.14 | 2.79 | 6.23 | 3.72 |
| 6 | 1.41 | Ge 66% | 2.59 | 0.42 | 2.72 | 1.91 |
| 7 | 1.60 | Ba 45% | 1.72 | 1.71 | 2.00 | 1.81 |
| 8 | 1.81 | Ge 79% | 1.85 | 0.83 | 3.90 | 2.19 |
| 9 | 2.17 | Ba 66% | 2.37 | 2.78 | 3.61 | 2.92 |
| 10 | 2.19 | Ge 74% | 2.12 | 1.10 | 1.16 | 1.46 |
| 11 | 2.26 | Ba 50% | 1.89 | 1.71 | 1.61 | 1.74 |
| 12 | 2.38 | Ba 64% | 1.12 | 1.40 | 4.15 | 2.22 |
| 13 | 2.51 | Ge 71% | 1.97 | 0.94 | 1.60 | 1.50 |
| 14 | 2.63 | Ba 50% | 1.83 | 1.32 | 2.15 | 1.77 |
| 15 | 2.68 | Ge 69% | 1.54 | 1.05 | 2.77 | 1.78 |
| 16 | 2.86 | Ge 59% | 1.65 | 0.43 | 1.06 | 1.04 |
| 17 | 2.97 | Ge 80% | 1.09 | −0.34 | 2.16 | 0.97 |
| 18 | 3.02 | Ge 83% | 1.35 | 2.30 | 1.76 | 1.80 |
| 19 | 3.07 | Ge 68% | 2.38 | 0.23 | 1.91 | 1.51 |
| 20 | 3.42 | Ge 100% | 1.87 | 2.01 | 1.61 | 1.83 |
| 21 | 3.52 | Ge 89% | 3.00 | 0.46 | 1.62 | 1.69 |
| 22 | 3.61 | Ge 82% | 1.82 | 1.49 | 2.20 | 1.84 |
| 23 | 3.62 | Ge 99% | 1.82 | 1.49 | 2.20 | 1.84 |
| 24 | 3.78 | Ge 75% | 1.93 | 0.86 | 1.03 | 1.27 |
| 25 | 3.95 | Ge 71% | 1.67 | 0.87 | 1.54 | 1.36 |
| 26 | 4.12 | Ge 81% | 1.58 | 1.15 | 1.96 | 1.56 |
| 27 | 4.13 | Ge 73% | 1.61 | 1.03 | 1.51 | 1.38 |
| 28 | 4.35 | Ge 54% | 1.79 | 1.44 | 1.61 | 1.61 |
| 29 | 4.38 | Ti 51% | 0.64 | 4.40 | 0.70 | 1.91 |
| 30 | 4.39 | Ge 92% | 0.99 | 0.95 | 1.66 | 1.20 |
| 31 | 4.44 | Ge 91% | 1.48 | 1.30 | 1.58 | 1.45 |
| 32 | 4.89 | Ge 82% | 1.36 | 1.82 | 0.42 | 1.20 |
| 33 | 4.95 | Ge 89% | 2.55 | 2.53 | 0.28 | 1.79 |
| 34 | 5.08 | Ge 86% | 2.47 | 2.65 | −0.04 | 1.69 |
| 35 | 5.11 | Ge 93% | 1.61 | 2.23 | 0.40 | 1.41 |
| 36 | 5.14 | Ge 71% | 2.31 | 2.62 | 0.58 | 1.84 |
| 37 | 5.27 | Ge 73% | 1.37 | 1.41 | 1.27 | 1.35 |
| 38 | 5.27 | Ge 68% | 1.37 | 1.41 | 1.27 | 1.35 |
| 39 | 5.28 | Ge 95% | 1.37 | 1.41 | 1.27 | 1.35 |
| 40 | 5.44 | Ge 85% | 1.19 | 1.88 | 0.79 | 1.29 |
| 41 | 5.47 | Ge 72% | 1.34 | 2.26 | 1.14 | 1.58 |
| 42 | 5.58 | Ge 74% | 0.92 | 1.32 | 1.50 | 1.25 |
| 43 | 5.74 | Ge 94% | 1.62 | 1.29 | 1.40 | 1.44 |
| 44 | 5.92 | Ge 93% | 1.43 | 1.34 | 1.61 | 1.46 |
| 45 | 5.98 | Ge 91% | 1.25 | 1.40 | 1.60 | 1.42 |
| 46 | 6.03 | Ge 91% | 1.58 | 1.50 | 1.24 | 1.44 |
| 47 | 6.08 | Ti 95% | 2.80 | 3.51 | 0.08 | 2.13 |
| 48 | 6.14 | Ti 96% | 2.40 | 2.90 | 0.22 | 1.84 |
| 49 | 6.20 | Ge 92% | 2.11 | 1.60 | 0.85 | 1.52 |
| 50 | 6.27 | Ge 83% | 1.52 | 1.32 | 0.98 | 1.28 |
| 51 | 6.37 | Ge 99% | 2.30 | 1.96 | 0.76 | 1.67 |
| 52 | 6.38 | Ge 81% | 2.30 | 1.96 | 0.76 | 1.67 |
| 53 | 6.42 | Ge 98% | 2.62 | 3.06 | 0.18 | 1.95 |
| 54 | 6.71 | Ge 100% | 1.32 | 1.52 | 1.71 | 1.52 |
| 55 | 6.76 | Ti 52% | 1.88 | 2.65 | 1.35 | 1.96 |
| 56 | 6.77 | Ge 98% | 1.30 | 1.84 | 1.13 | 1.42 |
| 57 | 6.88 | Ti 77% | 1.58 | 1.39 | 1.11 | 1.36 |
| 58 | 6.96 | Ge 96% | 1.48 | 2.42 | 0.80 | 1.57 |
| 59 | 6.98 | Ti 79% | 2.82 | 1.84 | 0.49 | 1.72 |
| 60 | 6.99 | Ti 88% | 2.07 | 3.30 | 0.70 | 2.02 |
| 61 | 7.01 | Ti 70% | 2.68 | 1.82 | 0.94 | 1.81 |
| 62 | 7.02 | Ti 77% | 2.46 | 1.94 | 0.63 | 1.68 |
| 63 | 7.08 | Ti 84% | 3.05 | 2.03 | 0.51 | 1.86 |
| 64 | 7.22 | Ti 77% | 1.72 | 1.38 | 1.53 | 1.54 |
| 65 | 7.44 | Ti 60% | 1.59 | 0.90 | 1.78 | 1.43 |
| 66 | 7.60 | Ti 52% | 0.48 | 0.61 | 1.52 | 0.87 |
| 67 | 7.74 | Ti 68% | 0.94 | 0.77 | 1.98 | 1.23 |
| 68 | 7.80 | Ti 66% | 0.91 | 0.97 | 1.66 | 1.18 |
| 69 | 7.88 | Ti 60% | 1.67 | 2.63 | 1.05 | 1.78 |
| 70 | 7.93 | Ti 64% | 1.05 | 2.08 | 0.71 | 1.28 |
| 71 | 7.96 | Ti 64% | 2.42 | 2.78 | 0.34 | 1.85 |
| 72 | 8.05 | Ti 75% | 1.99 | 1.89 | 1.06 | 1.65 |
| 73 | 8.11 | Ge 53% | 2.05 | 2.30 | 0.54 | 1.63 |
| 74 | 8.18 | Ti 77% | 1.94 | 2.06 | 0.91 | 1.64 |
| 75 | 8.49 | Ti 66% | 1.89 | 2.08 | 0.73 | 1.57 |
| 76 | 8.53 | Ge 55% | 2.03 | 2.19 | 0.56 | 1.59 |
| 77 | 8.79 | Ti 83% | 1.10 | 0.74 | 2.34 | 1.39 |
| 78 | 9.46 | Ti 68% | 0.87 | 0.71 | 1.65 | 1.08 |

Over the whole mesh, with the branches numbered by frequency at each wave vector:

| Branch | Range (THz) | Mean γ | Its standard deviation | Heat capacity at 300 K (k) | Mostly |
| --- | --- | --- | --- | --- | --- |
| 1 | 0.32 to 1.93 | 1.40 | 0.48 | 0.995 | Ge 53% |
| 2 | 0.34 to 1.99 | 1.73 | 0.52 | 0.994 | Ge 54% |
| 3 | 0.62 to 2.15 | 1.84 | 0.49 | 0.993 | Ge 53% |
| 4 | 0.94 to 2.35 | 1.90 | 0.67 | 0.992 | Ba 48% |
| 5 | 1.11 to 2.43 | 1.69 | 0.53 | 0.990 | Ge 52% |
| 6 | 1.49 to 2.61 | 1.61 | 0.45 | 0.989 | Ge 55% |
| 7 | 1.63 to 2.83 | 1.57 | 0.46 | 0.988 | Ge 58% |
| 8 | 1.79 to 2.90 | 1.38 | 0.40 | 0.987 | Ge 62% |
| 9 | 1.85 to 2.95 | 1.44 | 0.36 | 0.986 | Ge 63% |
| 10 | 2.21 to 2.98 | 1.45 | 0.32 | 0.985 | Ge 64% |
| 11 | 2.26 to 3.09 | 1.42 | 0.23 | 0.984 | Ge 68% |
| 12 | 2.35 to 3.14 | 1.38 | 0.24 | 0.983 | Ge 65% |
| 13 | 2.55 to 3.24 | 1.43 | 0.21 | 0.982 | Ge 67% |
| 14 | 2.62 to 3.37 | 1.54 | 0.22 | 0.981 | Ge 66% |
| 15 | 2.68 to 3.43 | 1.46 | 0.29 | 0.980 | Ge 66% |
| 16 | 2.76 to 3.52 | 1.50 | 0.22 | 0.979 | Ge 65% |
| 17 | 2.99 to 3.60 | 1.42 | 0.23 | 0.977 | Ge 73% |
| 18 | 3.04 to 3.73 | 1.42 | 0.25 | 0.976 | Ge 70% |
| 19 | 3.10 to 3.73 | 1.51 | 0.24 | 0.975 | Ge 75% |
| 20 | 3.32 to 3.88 | 1.61 | 0.21 | 0.974 | Ge 78% |
| 21 | 3.38 to 3.92 | 1.56 | 0.23 | 0.972 | Ge 79% |
| 22 | 3.46 to 3.99 | 1.45 | 0.18 | 0.971 | Ge 79% |
| 23 | 3.55 to 4.02 | 1.43 | 0.23 | 0.969 | Ge 80% |
| 24 | 3.65 to 4.16 | 1.47 | 0.24 | 0.968 | Ge 80% |
| 25 | 3.76 to 4.21 | 1.43 | 0.19 | 0.966 | Ge 78% |
| 26 | 3.85 to 4.27 | 1.44 | 0.17 | 0.965 | Ge 79% |
| 27 | 3.94 to 4.36 | 1.42 | 0.15 | 0.963 | Ge 80% |
| 28 | 4.01 to 4.41 | 1.40 | 0.16 | 0.962 | Ge 81% |
| 29 | 4.22 to 4.49 | 1.41 | 0.16 | 0.960 | Ge 83% |
| 30 | 4.31 to 4.62 | 1.32 | 0.15 | 0.959 | Ge 84% |
| 31 | 4.38 to 4.64 | 1.38 | 0.19 | 0.958 | Ge 85% |
| 32 | 4.42 to 4.83 | 1.36 | 0.18 | 0.957 | Ge 87% |
| 33 | 4.48 to 4.92 | 1.32 | 0.15 | 0.956 | Ge 87% |
| 34 | 4.53 to 5.06 | 1.37 | 0.13 | 0.954 | Ge 85% |
| 35 | 4.63 to 5.11 | 1.43 | 0.10 | 0.951 | Ge 84% |
| 36 | 4.68 to 5.23 | 1.45 | 0.14 | 0.949 | Ge 84% |
| 37 | 4.81 to 5.31 | 1.41 | 0.11 | 0.946 | Ge 83% |
| 38 | 5.03 to 5.41 | 1.41 | 0.08 | 0.944 | Ge 78% |
| 39 | 5.10 to 5.48 | 1.49 | 0.10 | 0.942 | Ge 75% |
| 40 | 5.26 to 5.56 | 1.49 | 0.10 | 0.940 | Ge 67% |
| 41 | 5.31 to 5.65 | 1.51 | 0.08 | 0.939 | Ge 67% |
| 42 | 5.37 to 5.74 | 1.53 | 0.11 | 0.937 | Ge 66% |
| 43 | 5.46 to 5.78 | 1.50 | 0.08 | 0.935 | Ge 70% |
| 44 | 5.57 to 5.89 | 1.51 | 0.06 | 0.932 | Ge 72% |
| 45 | 5.66 to 5.96 | 1.51 | 0.08 | 0.931 | Ge 77% |
| 46 | 5.77 to 6.01 | 1.50 | 0.08 | 0.929 | Ge 77% |
| 47 | 5.83 to 6.17 | 1.53 | 0.11 | 0.928 | Ge 75% |
| 48 | 5.91 to 6.20 | 1.52 | 0.10 | 0.926 | Ge 74% |
| 49 | 5.93 to 6.35 | 1.54 | 0.12 | 0.924 | Ge 66% |
| 50 | 6.09 to 6.39 | 1.50 | 0.14 | 0.921 | Ge 65% |
| 51 | 6.23 to 6.52 | 1.60 | 0.11 | 0.918 | Ge 68% |
| 52 | 6.29 to 6.65 | 1.60 | 0.10 | 0.916 | Ge 64% |
| 53 | 6.34 to 6.72 | 1.61 | 0.09 | 0.915 | Ge 65% |
| 54 | 6.36 to 6.77 | 1.62 | 0.08 | 0.913 | Ge 64% |
| 55 | 6.49 to 6.91 | 1.66 | 0.14 | 0.909 | Ti 54% |
| 56 | 6.57 to 6.98 | 1.70 | 0.11 | 0.907 | Ti 60% |
| 57 | 6.75 to 7.11 | 1.74 | 0.12 | 0.904 | Ti 59% |
| 58 | 6.90 to 7.18 | 1.69 | 0.13 | 0.901 | Ti 61% |
| 59 | 6.93 to 7.21 | 1.73 | 0.14 | 0.899 | Ti 57% |
| 60 | 6.99 to 7.30 | 1.71 | 0.11 | 0.898 | Ti 59% |
| 61 | 7.07 to 7.38 | 1.66 | 0.11 | 0.896 | Ti 58% |
| 62 | 7.10 to 7.45 | 1.59 | 0.12 | 0.894 | Ti 58% |
| 63 | 7.16 to 7.48 | 1.59 | 0.12 | 0.892 | Ti 61% |
| 64 | 7.25 to 7.54 | 1.48 | 0.13 | 0.890 | Ti 61% |
| 65 | 7.36 to 7.61 | 1.51 | 0.15 | 0.888 | Ti 59% |
| 66 | 7.49 to 7.72 | 1.46 | 0.21 | 0.885 | Ti 57% |
| 67 | 7.56 to 7.80 | 1.56 | 0.19 | 0.883 | Ti 55% |
| 68 | 7.66 to 7.86 | 1.54 | 0.17 | 0.881 | Ti 60% |
| 69 | 7.71 to 8.02 | 1.65 | 0.10 | 0.878 | Ti 59% |
| 70 | 7.87 to 8.11 | 1.56 | 0.13 | 0.875 | Ti 56% |
| 71 | 7.91 to 8.31 | 1.63 | 0.10 | 0.871 | Ti 62% |
| 72 | 8.00 to 8.37 | 1.66 | 0.08 | 0.868 | Ti 62% |
| 73 | 8.05 to 8.43 | 1.63 | 0.12 | 0.866 | Ti 59% |
| 74 | 8.13 to 8.46 | 1.65 | 0.08 | 0.865 | Ti 63% |
| 75 | 8.20 to 8.82 | 1.59 | 0.08 | 0.860 | Ti 57% |
| 76 | 8.25 to 8.86 | 1.60 | 0.03 | 0.858 | Ti 52% |
| 77 | 8.76 to 8.87 | 1.46 | 0.04 | 0.850 | Ti 81% |
| 78 | 9.45 to 9.51 | 1.13 | 0.03 | 0.828 | Ti 68% |

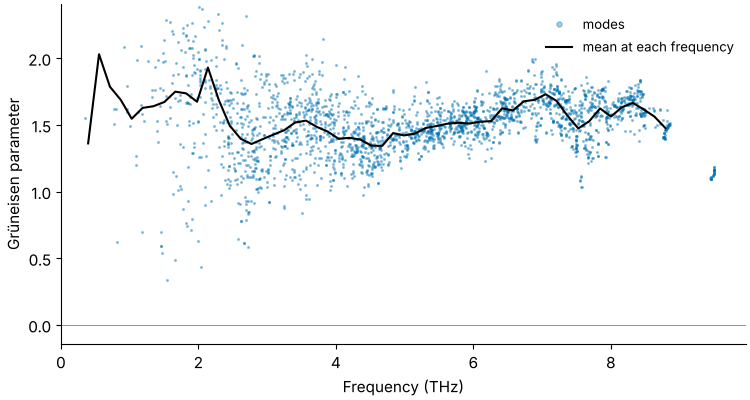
The volume Grüneisen parameters of 2,500 modes of S1 picked at random from the mesh, of which 17 lie outside the plot. A positive one softens as the crystal swells. Modes with a negative one hold 0.0% of the heat capacity at 300 K.

### Expansion to first order

Warming at a fixed cell builds up a thermal pressure, positive in compression, whose slope with temperature is Σ c·γᵢ/V over the modes, where c is a mode's heat capacity. Letting the cell yield turns that into α = S·Σ c·γ/V. At 300 K, Cv = 2.8058 k per atom and V = 18.479 Å³ per atom, so Cv/V = 2.0964 MPa/K.

| Direction | γ, weighted by heat capacity | Thermal pressure's slope (MPa/K) | α (10⁻⁶/K) |
| --- | --- | --- | --- |
| xx | 1.645 | 3.449 | 15.13 |
| yy | 1.649 | 3.457 | 10.77 |
| zz | 1.276 | 2.675 | 10.86 |
| yz | 0.000 | 0.000 | 0.00 |
| xz | 0.000 | 0.000 | 0.00 |
| xy | 0.000 | 0.000 | 0.00 |

The first three add up to a volume coefficient of 36.8×10⁻⁶/K, and the shears are engineering strains. The tensor's principal values are 10.8, 10.9, 15.1×10⁻⁶/K. Zero-point motion alone swells the static cell by 0.49% in volume. The heat capacity at constant pressure adds T·V·α·C·α, which is 0.0476 k per atom at 300 K.

| T (K) | γ = αBV/Cv | α along a (10⁻⁶/K) | along b | along c | α volume | Volume over the static one (%) | Cp (J/(K mol of atoms)) |
| --- | --- | --- | --- | --- | --- | --- | --- |
| 30 | 1.651 | 1.45 | 0.15 | 2.33 | 3.93 | 0.496 | 2.246 |
| 40 | 1.590 | 2.76 | 0.63 | 3.67 | 7.06 | 0.501 | 4.191 |
| 50 | 1.553 | 4.14 | 1.40 | 4.82 | 10.37 | 0.510 | 6.305 |
| 75 | 1.513 | 7.35 | 3.80 | 6.92 | 18.08 | 0.546 | 11.298 |
| 100 | 1.499 | 9.78 | 5.89 | 8.25 | 23.92 | 0.599 | 15.106 |
| 125 | 1.494 | 11.46 | 7.41 | 9.10 | 27.97 | 0.664 | 17.755 |
| 150 | 1.491 | 12.61 | 8.45 | 9.66 | 30.73 | 0.738 | 19.578 |
| 200 | 1.489 | 13.98 | 9.71 | 10.32 | 34.01 | 0.900 | 21.780 |
| 250 | 1.488 | 14.71 | 10.38 | 10.66 | 35.75 | 1.075 | 22.987 |
| 300 | 1.487 | 15.13 | 10.77 | 10.86 | 36.77 | 1.257 | 23.724 |
| 350 | 1.487 | 15.40 | 11.02 | 10.99 | 37.41 | 1.442 | 24.217 |
| 400 | 1.486 | 15.58 | 11.18 | 11.07 | 37.83 | 1.630 | 24.571 |
| 450 | 1.486 | 15.70 | 11.30 | 11.13 | 38.13 | 1.820 | 24.841 |
| 500 | 1.486 | 15.79 | 11.38 | 11.17 | 38.34 | 2.012 | 25.058 |
| 600 | 1.486 | 15.91 | 11.49 | 11.23 | 38.62 | 2.396 | 25.397 |
| 700 | 1.486 | 15.98 | 11.55 | 11.26 | 38.79 | 2.784 | 25.662 |
| 800 | 1.486 | 16.03 | 11.60 | 11.28 | 38.91 | 3.172 | 25.889 |
| 900 | 1.486 | 16.06 | 11.63 | 11.30 | 38.98 | 3.562 | 26.092 |
| 1000 | 1.486 | 16.08 | 11.65 | 11.31 | 39.04 | 3.952 | 26.281 |

Under 30 K the mesh is too coarse for the few modes that count.

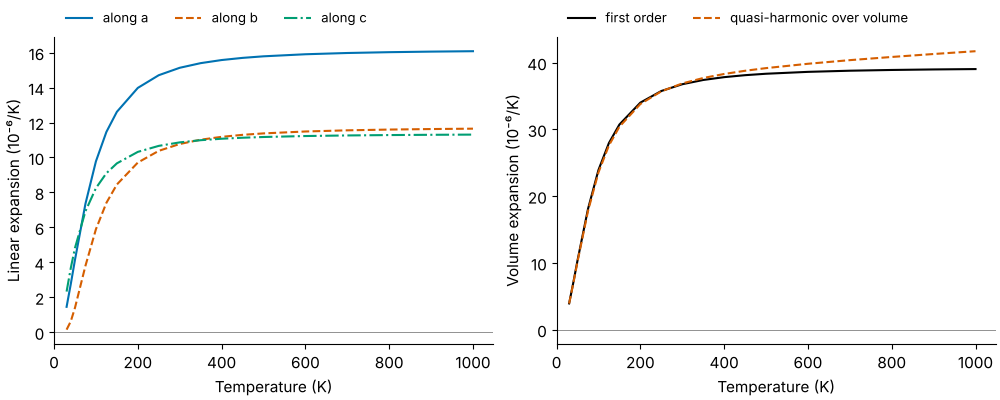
The coefficients of thermal expansion of S1, along the conventional cell's axes to first order (left) and of its volume (right). The quasi-harmonic curve ends where its least free energy leaves the volumes in the fit, or at 1,000 K.

### The quasi-harmonic approximation over volume

At each of these volumes the cell's shape and the atoms were relaxed in the static potential, and the phonons were calculated again. Energies are in meV per atom, the static one being measured from the static minimum.

| Change (%) | Volume (Å³/atom) | Static energy | Static pressure (GPa) | Lowest mode (THz) | Mean (THz) | Phonons' free energy at 0 K | 300 K | 600 K | 900 K | In the fit |
| --- | --- | --- | --- | --- | --- | --- | --- | --- | --- | --- |
| −3.5 | 17.832 | 6.45 | 3.310 | 0.33 | 5.562 | 34.50 | −13.37 | −138.63 | −303.51 | yes |
| −2.0 | 18.109 | 2.04 | 1.807 | 0.33 | 5.443 | 33.76 | −15.13 | −141.95 | −308.44 | yes |
| −1.0 | 18.294 | 0.50 | 0.876 | 0.33 | 5.364 | 33.27 | −16.34 | −144.26 | −311.87 | yes |
| 0.0 | 18.479 | 0.00 | 0.000 | 0.32 | 5.287 | 32.80 | −17.55 | −146.56 | −315.29 | yes |
| 1.0 | 18.664 | 0.48 | −0.820 | 0.32 | 5.208 | 32.31 | −18.80 | −148.95 | −318.84 | yes |
| 2.0 | 18.848 | 1.87 | −1.589 | 0.31 | 5.136 | 31.86 | −19.98 | −151.20 | −322.18 | yes |
| 3.5 | 19.126 | 5.55 | −2.649 | 0.30 | 5.031 | 31.21 | −21.70 | −154.50 | −327.09 | yes |
| 5.0 | 19.403 | 10.97 | −3.602 | 0.29 | 4.933 | 30.60 | −23.36 | −157.68 | −331.82 | yes |
| 7.0 | 19.772 | 20.61 | −4.721 | 0.26 | 4.811 | 29.85 | −25.47 | −161.74 | −337.87 | yes |
| 9.5 | 20.234 | 35.97 | −5.891 | 0.22 | 4.673 | 28.99 | −27.98 | −166.57 | −345.06 | yes |

The static energy is fitted by a third-order Birch–Murnaghan curve, which gives the calculated pressures within 0.03 GPa, and the phonons' free energy by a parabola, which misses it at 300 K by at most 0.084 meV per atom. Their sum F is least at the equilibrium volume. There B = V·∂²F/∂V², α = (∂s/∂V)/B with s the entropy, and Cp = Cv + T·V·B·α².

| T (K) | Volume (Å³/atom) | B (GPa) | α volume (10⁻⁶/K) | The same to first order | Cp (J/(K mol of atoms)) |
| --- | --- | --- | --- | --- | --- |
| 0 | 18.5665 | 83.7 | 0.0 | 0.0 | 0.000 |
| 50 | 18.5695 | 83.6 | 10.2 | 10.4 | 6.390 |
| 75 | 18.5761 | 83.4 | 17.8 | 18.1 | 11.407 |
| 100 | 18.5857 | 83.2 | 23.6 | 23.9 | 15.214 |
| 125 | 18.5977 | 82.9 | 27.6 | 28.0 | 17.853 |
| 150 | 18.6115 | 82.6 | 30.4 | 30.7 | 19.664 |
| 200 | 18.6415 | 82.0 | 33.8 | 34.0 | 21.842 |
| 250 | 18.6740 | 81.3 | 35.7 | 35.8 | 23.031 |
| 300 | 18.7082 | 80.7 | 36.9 | 36.8 | 23.754 |
| 350 | 18.7430 | 80.1 | 37.7 | 37.4 | 24.235 |
| 400 | 18.7785 | 79.4 | 38.3 | 37.8 | 24.580 |
| 450 | 18.8151 | 78.8 | 38.8 | 38.1 | 24.843 |
| 500 | 18.8517 | 78.2 | 39.2 | 38.3 | 25.055 |
| 600 | 18.9262 | 76.9 | 39.8 | 38.6 | 25.384 |
| 700 | 19.0025 | 75.7 | 40.4 | 38.8 | 25.645 |
| 800 | 19.0793 | 74.5 | 40.9 | 38.9 | 25.868 |
| 900 | 19.1580 | 73.3 | 41.3 | 39.0 | 26.071 |
| 1000 | 19.2379 | 72.1 | 41.7 | 39.0 | 26.261 |

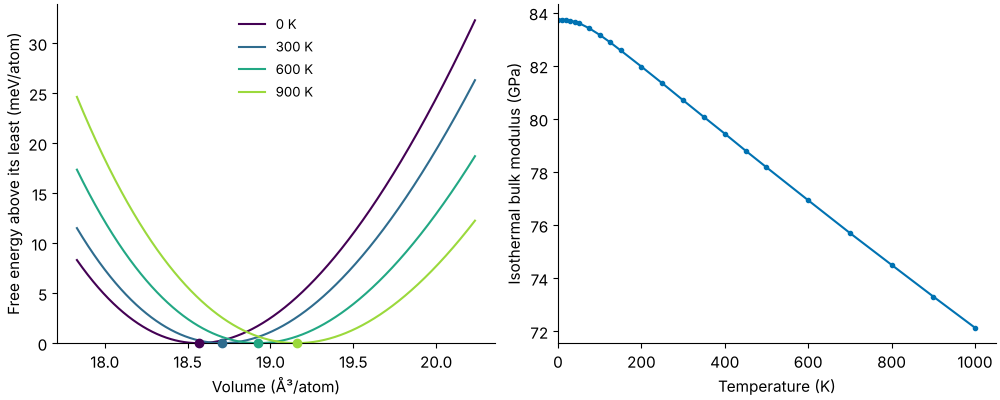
The fitted quasi-harmonic free energy of S1 against volume, each curve measured from its own lowest value, with a dot on each minimum that lies inside the range (left). The bulk modulus is the curvature at the minimum (right).

### Error bars

The first-order calculation was repeated with a supercell of 936 atoms, a mesh of 14×6×2 and strains of ±1.0%. Its lowest mode is 0.52 THz. At 300 K the two runs give the following.

| Run | α along a (10⁻⁶/K) | along b | along c | α volume | γ = αBV/Cv | Static B (GPa) | Cp (J/(K mol of atoms)) | Entropy (J/(K mol of atoms)) |
| --- | --- | --- | --- | --- | --- | --- | --- | --- |
| Main | 15.13 | 10.77 | 10.86 | 36.77 | 1.49 | 84.78 | 23.72 | 32.27 |
| Repeated | 15.19 | 11.04 | 10.23 | 36.46 | 1.47 | 84.78 | 23.72 | 32.27 |

The fit over volume was repeated without an outer volume.

| Fit | B (GPa) | α volume (10⁻⁶/K) |
| --- | --- | --- |
| All volumes | 80.70 | 36.89 |
| Without the smallest | 81.32 | 37.14 |
| Without the largest | 80.42 | 37.05 |

The potential was tested against r²SCAN+rVV10 in a cell of 26 atoms of S1, at rest and with every atom moved at random by about 0.06 Å along each axis, one way and then the opposite way. The part of the forces that changes sign is harmonic, and the part that keeps its sign is anharmonic.

| Part | DFT's rms force (eV/Å) | The potential's over DFT's, by least squares | Rms miss |
| --- | --- | --- | --- |
| Harmonic | 0.6339 | 1.01 | 4% |
| Anharmonic | 0.0993 | 1.00 | 13% |

Scaling each set of constants to match DFT gives a further row. The expansion goes as the cubic constants over the square of the harmonic ones, γ as their plain ratio, B as the harmonic ones, and the entropy as −1.5R times their logarithm.

| Value | Source | Arithmetic | Change |
| --- | --- | --- | --- |
| Volume expansion, first order (10⁻⁶/K) | supercell, mesh and strain | 36.46 − 36.77 | −0.31 |
| Volume expansion, first order (10⁻⁶/K) | the two theories | 36.89 − 36.77 | 0.12 |
| Volume expansion, first order (10⁻⁶/K) | the overall force ratio to DFT | 36.77 × (1.01²/1.00 − 1) | 0.74 |
| Volume expansion, quasi-harmonic over volume (10⁻⁶/K) | the two theories | 36.77 − 36.89 | −0.12 |
| Volume expansion, quasi-harmonic over volume (10⁻⁶/K) | the fit's range | 37.14 − 36.89 | 0.25 |
| Volume expansion, quasi-harmonic over volume (10⁻⁶/K) | the overall force ratio to DFT | 36.89 × (1.01²/1.00 − 1) | 0.74 |
| Grüneisen parameter, αBV/Cv | supercell, mesh and strain | 1.47 − 1.49 | −0.02 |
| Grüneisen parameter, αBV/Cv | the two theories | 0.12 × 0.0404, which is BV/Cv in 10⁶ K | 0.00 |
| Grüneisen parameter, αBV/Cv | the overall force ratio to DFT | 1.49 × (1.01/1.00 − 1) | 0.01 |
| Cp (J/(K mol of atoms)) | supercell, mesh and strain | 23.72 − 23.72 | 0.00 |
| Cp (J/(K mol of atoms)) | the expansion's bar | 2 × 0.81/36.77 × 0.40, which is Cp − Cv | 0.02 |
| Vibrational entropy (J/(K mol of atoms)) | supercell, mesh and strain | 32.27 − 32.27 | 0.00 |
| Vibrational entropy (J/(K mol of atoms)) | the overall force ratio to DFT | 1.5R × ln 1.01 | 0.12 |
| Static bulk modulus (GPa) | supercell, mesh and strain | 84.78 − 84.78 | 0.00 |
| Static bulk modulus (GPa) | the overall force ratio to DFT | 84.78 × (1/1.01 − 1) | −0.84 |
| Bulk modulus, quasi-harmonic over volume (GPa) | the fit's range | 81.32 − 80.70 | 0.62 |
| Bulk modulus, quasi-harmonic over volume (GPa) | the overall force ratio to DFT | 80.70 × (1/1.01 − 1) | −0.80 |

A value's bar is the root of the sum of the squares of its changes, and at least one in the last place that is printed.

## The polymorph's values

| At 300 K | Value | Error bar | The bar covers |
| --- | --- | --- | --- |
| Volume expansion, first order (10⁻⁶/K) | 36.8 | ±0.8 | supercell, mesh and strain; the two theories; the overall force ratio to DFT |
| Volume expansion, quasi-harmonic over volume (10⁻⁶/K) | 36.9 | ±0.8 | the two theories; the fit's range; the overall force ratio to DFT |
| Grüneisen parameter, αBV/Cv | 1.49 | ±0.02 | supercell, mesh and strain; the two theories; the overall force ratio to DFT |
| Cp (J/(K mol of atoms)) | 23.72 | ±0.02 | supercell, mesh and strain; the expansion's bar |
| Vibrational entropy (J/(K mol of atoms)) | 32.27 | ±0.12 | supercell, mesh and strain; the overall force ratio to DFT |
| Static bulk modulus (GPa) | 84.8 | ±0.8 | supercell, mesh and strain; the overall force ratio to DFT |
| Bulk modulus, quasi-harmonic over volume (GPa) | 80.7 | ±1.0 | the fit's range; the overall force ratio to DFT |
| Cp (J/(g K)) | 0.339 | ±0.001 | supercell, mesh and strain; the expansion's bar |
| Debye temperature of the hot limit, from the mean square frequency (K) | 352 | not calculated | nothing |

The linear expansion of S1 at 300 K, to first order and in 10⁻⁶/K, is:

| Run | Along a | Along b | Along c | Least principal value | Middle | Greatest |
| --- | --- | --- | --- | --- | --- | --- |
| Main | 15.1 | 10.8 | 10.9 | 10.8 | 10.9 | 15.1 |
| Repeated with other settings | 15.2 | 11.0 | 10.2 | 10.2 | 11.0 | 15.2 |

No bar covers anharmonicity beyond the quasi-harmonic level or the functional's error. The test against DFT enters only as overall ratios of the forces in a fixed cell, and strains nothing, so the potential's error can be far over these bars, most of all in the bulk modulus. Values above room temperature assume that the phase survives. The electrons' heat capacity is left out.
